# The vibrations of LiLaYGe3Se9Cl

The nominal charges in LiLaYGe3Se9Cl are Li +1, La +3, Y +3, Ge +4, Se -2 and Cl -1. These are the harmonic vibrations of its low states, in a learned interatomic potential.

## S1, at 0.0 meV/atom

Harmonic phonons, in a supercell of 64 atoms: the mean frequency is 4.81 THz and the highest 13.05 THz.
At the few wave vectors tested for instability, no mode lies below 0.3i THz.
The zero-point energy is 29.8 meV/atom. The vibrational free energy is -32.3 meV/atom at 300 K and -359.1 at 900 K, with entropies of 4.44 and 7.65 k per atom.

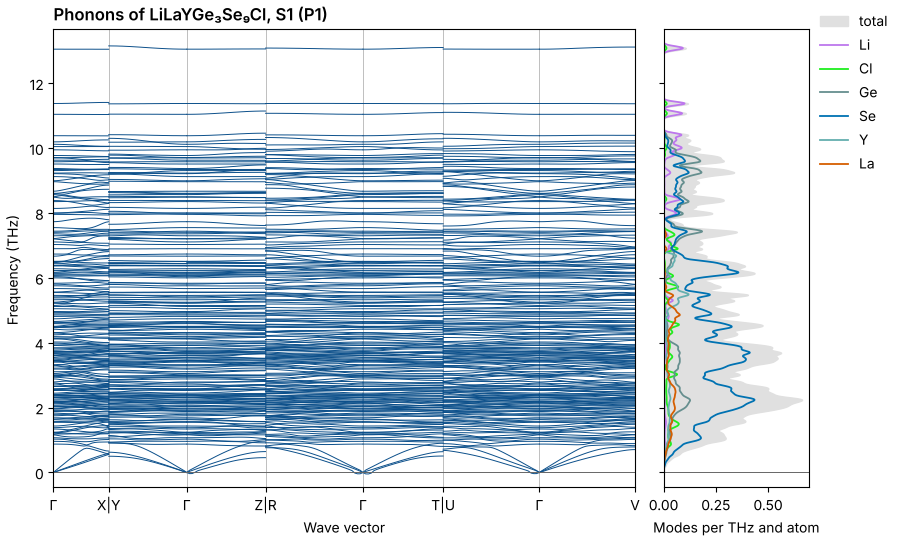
The phonon dispersion of S1, the lowest state, and its density of states by element, from finite displacements in a supercell of 512 atoms in the learned potential, with no splitting of longitudinal and transverse optical modes at Γ. No branch is imaginary by more than 0.1i THz. The top tenth of the frequency range, which ends near 13.2 THz, is 87% Li by kinetic energy, and the lowest 15% of the modes are 57% Se.

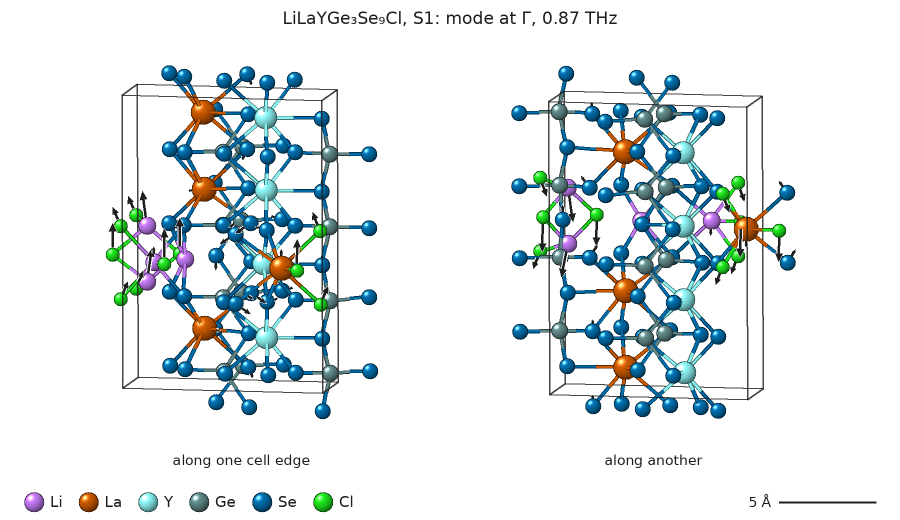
The lowest optical mode at Γ, in S1: 0.87 THz (29 cm⁻¹). By kinetic energy it is 47% Cl and 29% Se. The arrows give the atoms' displacements, much enlarged and seen along two edges of the cell. Those under 15% of the largest are left out.

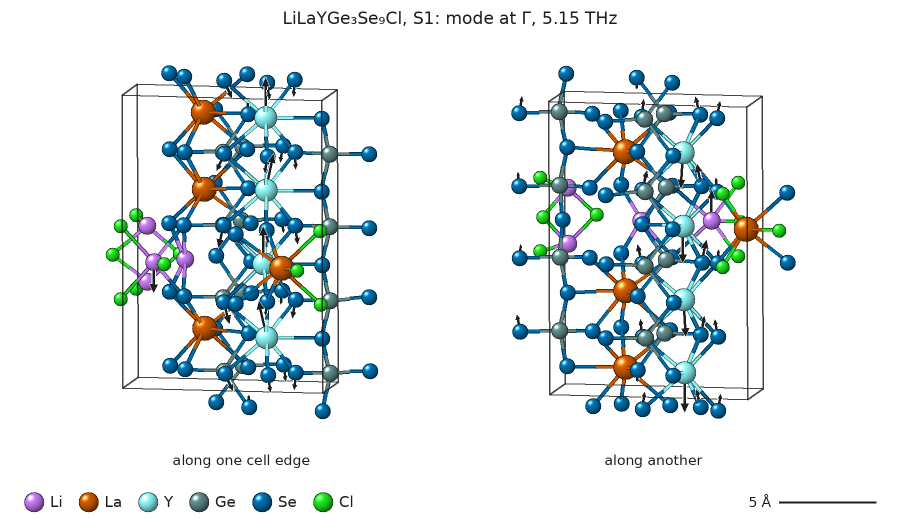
The mode at Γ in which Y carries most of the motion, in S1: 5.15 THz (172 cm⁻¹). By kinetic energy it is 65% Y and 34% Se. The arrows give the atoms' displacements, much enlarged and seen along two edges of the cell. Those under 15% of the largest are left out.

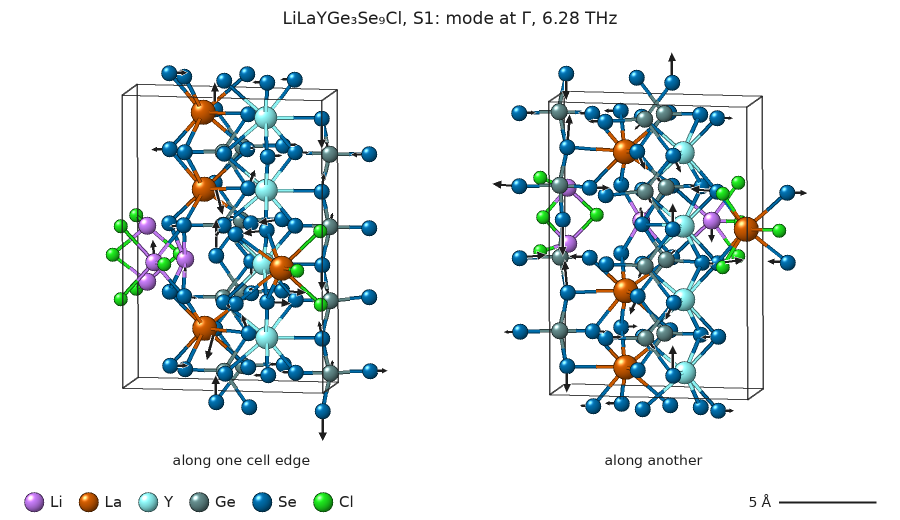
The mode at Γ in which Se carries most of the motion, in S1: 6.28 THz (209 cm⁻¹). By kinetic energy it is 94% Se. The arrows give the atoms' displacements, much enlarged and seen along two edges of the cell. Those under 15% of the largest are left out.

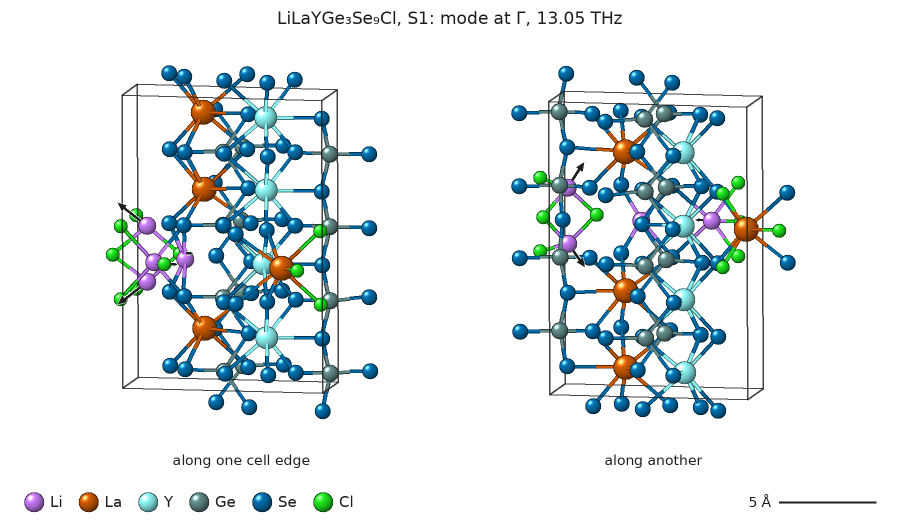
The highest mode at Γ, in S1: 13.05 THz (435 cm⁻¹). By kinetic energy it is 87% Li and 13% Cl. The arrows give the atoms' displacements, much enlarged and seen along two edges of the cell. Those under 15% of the largest are left out.

## S4, at +0.5 meV/atom

Harmonic phonons, in a supercell of 64 atoms: the mean frequency is 4.82 THz and the highest 12.68 THz.
At the few wave vectors tested for instability, no mode lies below 0.3i THz.
The zero-point energy is 29.9 meV/atom. The vibrational free energy is -32.2 meV/atom at 300 K and -358.7 at 900 K, with entropies of 4.43 and 7.65 k per atom.

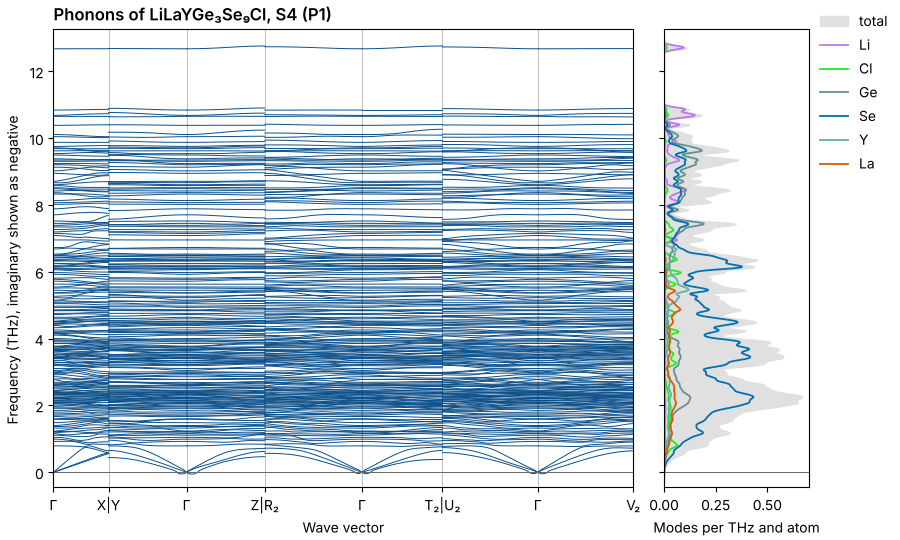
The phonon dispersion of S4, at +0.5 meV/atom, and its density of states by element, from finite displacements in a supercell of 512 atoms in the learned potential, with no splitting of longitudinal and transverse optical modes at Γ. No branch is imaginary by more than 0.1i THz. The top tenth of the frequency range, which ends near 12.8 THz, is 87% Li by kinetic energy, and the lowest 15% of the modes are 57% Se.

## S9, at +1.3 meV/atom

Harmonic phonons, in a supercell of 64 atoms: the mean frequency is 4.78 THz and the highest 12.77 THz.
At the few wave vectors tested for instability, no mode lies below 0.3i THz.
The zero-point energy is 29.6 meV/atom. The vibrational free energy is -32.6 meV/atom at 300 K and -360.0 at 900 K, with entropies of 4.45 and 7.66 k per atom.

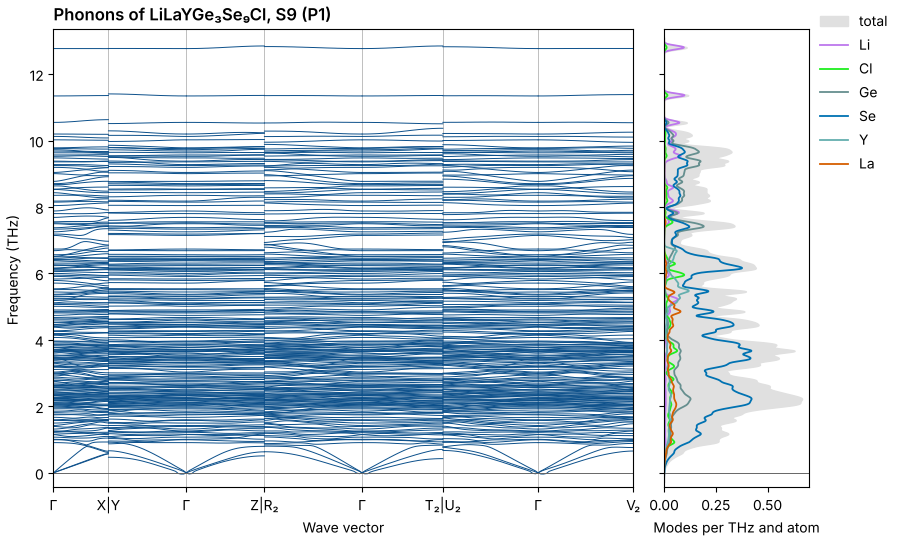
The phonon dispersion of S9, at +1.3 meV/atom, and its density of states by element, from finite displacements in a supercell of 512 atoms in the learned potential, with no splitting of longitudinal and transverse optical modes at Γ. No branch is imaginary by more than 0.1i THz. The top tenth of the frequency range, which ends near 12.9 THz, is 88% Li by kinetic energy, and the lowest 15% of the modes are 58% Se.
